# Powder patterns and thermal motion: BaSrMo3PbO9, polymorph S1250

DFT here is VASP in r²SCAN+rVV10.

The nominal charges in BaSrMo3PbO9 are Ba +2, Sr +2, Mo +4, Pb +2 and O -2.

The phonons here are calculated in the learned interatomic potential that was used for the structure search.

A powder pattern is how a laboratory would recognise the phase. The lines' places follow from the cell by Bragg's law, λ = 2d sin θ, and their strengths from the structure factor F = Σ f·exp(−2π² g·U·g)·exp(2πi g·r), summed over the atoms. Here g is the reciprocal vector of length 1/d, r an atom's place, U its tensor of mean square displacements, and f its scattering strength. For X-rays f starts at the atomic number and falls with sin θ/λ, and for neutrons it's a fixed length, which doesn't grow with the atomic number. Both come from standard tables for neutral, natural atoms. The wavelength is set to λ = 1.5406 Å (copper Kα₁) throughout.

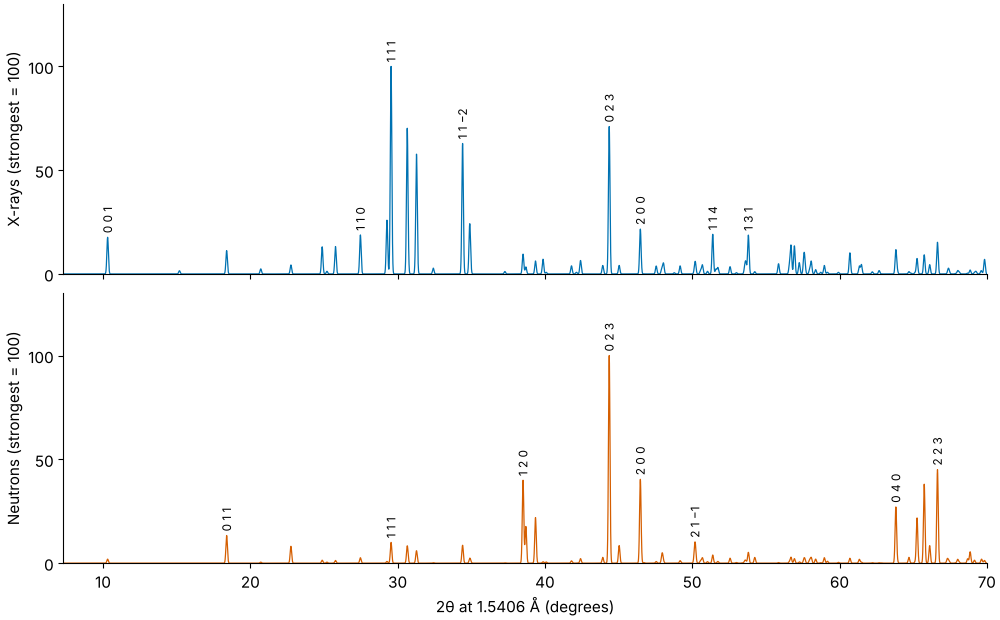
The calculated powder pattern of S1250, for X-rays (top) and neutrons (bottom). Lines are given a full width of 0.12°, and some strong peaks are labelled, in the conventional cell of S1250, by the reflection that adds the most at their top.

## Polymorph S1250

DFT's static cell, in Pm, has a = 3.888, b = 5.814 and c = 8.551 Å, with α = 90.0°, β = 91.1° and γ = 90.0°. The thermal strain comes from the learned potential's phonons in twelve strained cells. To first order it is the elastic compliance times Σ E·γ/V, where E is a mode's energy with its zero-point part, γ its Grüneisen tensor and V the volume. At 300 K that gives 0.43%, 0.25% and 0.25% along a, b and c. The cell then has a = 3.905, b = 5.829 and c = 8.572 Å, with α = 90.0°, β = 91.0° and γ = 90.0°, which is 0.9% larger in volume. The fractional coordinates are left as DFT's.

### Thermal motion

An atom of mass m has U = Σ E·e·e*/(m·ω²), averaged over the mesh's wave vectors and summed over the branches, where E is a mode's energy with its zero-point part and e the atom's part of its eigenvector. These come from the learned potential's harmonic phonons, on a mesh of 16×10×8. A finite mesh misses a little of the longest waves' motion. At 300 K the distinct sites have the following, in Å², with B = 8π²U for the mean.

| Element and Wyckoff letter | x | y | z | Least U | Middle | Greatest | Mean U | B |
| --- | --- | --- | --- | --- | --- | --- | --- | --- |
| O c | 0.9319 | 0.7538 | 0.3172 | 0.0038 | 0.0075 | 0.0090 | 0.0067 | 0.53 |
| O c | 0.9309 | 0.7704 | 0.6374 | 0.0040 | 0.0059 | 0.0097 | 0.0065 | 0.51 |
| O a | 0.4269 | 0.0000 | 0.1482 | 0.0030 | 0.0070 | 0.0073 | 0.0058 | 0.45 |
| O b | 0.4237 | 0.5000 | 0.8014 | 0.0032 | 0.0062 | 0.0087 | 0.0061 | 0.48 |
| O c | 0.9363 | 0.2466 | 0.9694 | 0.0042 | 0.0071 | 0.0086 | 0.0066 | 0.52 |
| O b | 0.4349 | 0.5000 | 0.4783 | 0.0030 | 0.0061 | 0.0101 | 0.0064 | 0.51 |
| Sr a | 0.4560 | 0.0000 | 0.4627 | 0.0061 | 0.0083 | 0.0104 | 0.0083 | 0.65 |
| Mo a | 0.9251 | 0.0000 | 0.1487 | 0.0023 | 0.0029 | 0.0032 | 0.0028 | 0.22 |
| Mo b | 0.9384 | 0.5000 | 0.4919 | 0.0024 | 0.0030 | 0.0030 | 0.0028 | 0.22 |
| Mo b | 0.9181 | 0.5000 | 0.7836 | 0.0025 | 0.0031 | 0.0036 | 0.0031 | 0.24 |
| Ba b | 0.4322 | 0.5000 | 0.1390 | 0.0050 | 0.0052 | 0.0059 | 0.0053 | 0.42 |
| Pb a | 0.3136 | 0.0000 | 0.8324 | 0.0051 | 0.0102 | 0.0108 | 0.0087 | 0.69 |

| T (K) | Mean U of O | Mean U of Sr | Mean U of Mo | Mean U of Ba | Mean U of Pb |
| --- | --- | --- | --- | --- | --- |
| 0 | 0.0032 | 0.0018 | 0.0009 | 0.0012 | 0.0012 |
| 100 | 0.0036 | 0.0031 | 0.0013 | 0.0020 | 0.0031 |
| 200 | 0.0049 | 0.0056 | 0.0020 | 0.0036 | 0.0059 |
| 300 | 0.0064 | 0.0083 | 0.0029 | 0.0053 | 0.0087 |
| 400 | 0.0081 | 0.0109 | 0.0038 | 0.0071 | 0.0116 |
| 600 | 0.0117 | 0.0163 | 0.0056 | 0.0105 | 0.0173 |
| 900 | 0.0172 | 0.0244 | 0.0083 | 0.0158 | 0.0259 |

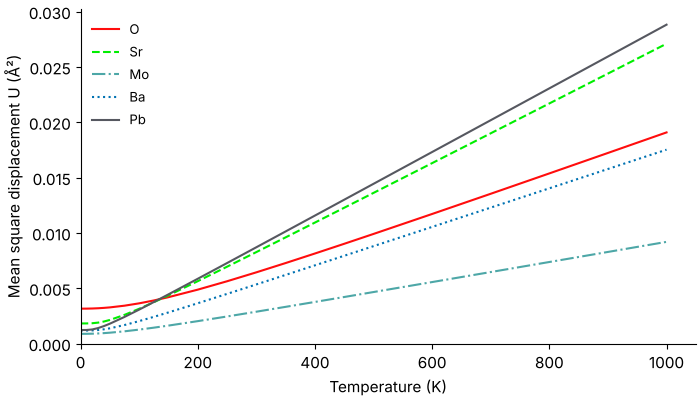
The harmonic mean square displacement along one direction in S1250, averaged over directions and over each element's atoms. What remains at 0 K is zero-point motion.

### The strongest X-ray line, worked through

For 1 1 1, d = 3.0199 Å, so 2θ = 29.56° and sin θ/λ = 0.1656 per Å. Each element's sum is over its atoms in the calculated cell of 15, and holds their phases and thermal factors.

| Element | f (electrons) | Sum, real part | Imaginary part |
| --- | --- | --- | --- |
| O | 6.21 | −2.082 | −1.000 |
| Sr | 31.48 | 0.856 | −0.480 |
| Mo | 35.01 | 2.087 | 0.971 |
| Ba | 46.83 | 0.892 | 0.428 |
| Pb | 72.33 | 0.594 | 0.776 |

Adding f times each sum gives |F| = 193.5 electrons. The line's strength is |F|² times the number of equivalent reflections, 4, times the Lorentz and polarisation factor (1 + cos²2θ)/(sin²θ·cos θ) = 27.9. Neutrons have the same form without the factor 1 + cos²2θ.

### Lines

From 2θ = 3.1° to 70°, 85 distinct reflections reach 1% of the strongest for X-rays or for neutrons. Reflections that overlap are listed apart.

| h k l | d (Å) | 2θ (°) | Equivalents | X-ray F (electrons) | X-ray strength (strongest = 100) | Neutron F (fm) | Neutron strength (strongest = 100) |
| --- | --- | --- | --- | --- | --- | --- | --- |
| 0 0 1 | 8.5710 | 10.31 | 2 | 38.8 | 17.7 | 4.3 | 1.9 |
| 0 1 0 | 5.8288 | 15.19 | 2 | 17.1 | 1.6 | 0.8 | 0.0 |
| 0 1 1 | 4.8198 | 18.39 | 4 | 39.5 | 11.2 | 14.1 | 13.3 |
| 0 0 2 | 4.2855 | 20.71 | 2 | 29.4 | 2.4 | 4.3 | 0.5 |
| 1 0 0 | 3.9045 | 22.76 | 2 | 43.2 | 4.3 | 19.2 | 8.1 |
| 1 0 −1 | 3.5760 | 24.88 | 2 | 82.4 | 13.1 | 8.7 | 1.4 |
| 1 0 1 | 3.5308 | 25.20 | 2 | 26.0 | 1.3 | 5.2 | 0.5 |
| 0 1 2 | 3.4527 | 25.78 | 4 | 60.8 | 13.2 | 6.1 | 1.3 |
| 1 1 0 | 3.2439 | 27.47 | 4 | 77.6 | 18.8 | 9.2 | 2.6 |
| 1 1 −1 | 3.0481 | 29.28 | 4 | 97.5 | 25.9 | 5.5 | 0.8 |
| 1 1 1 | 3.0199 | 29.56 | 4 | 193.5 | 100.0 | 19.3 | 10.0 |
| 0 2 0 | 2.9144 | 30.65 | 2 | 232.0 | 66.5 | 24.1 | 7.3 |
| 1 0 −2 | 2.9108 | 30.69 | 2 | 63.0 | 4.9 | 10.4 | 1.4 |
| 1 0 2 | 2.8622 | 31.22 | 2 | 41.3 | 2.0 | 4.2 | 0.2 |
| 0 0 3 | 2.8570 | 31.28 | 2 | 219.0 | 56.7 | 22.1 | 5.9 |
| 0 2 1 | 2.7592 | 32.42 | 4 | 35.8 | 2.8 | 3.2 | 0.2 |
| 1 1 −2 | 2.6041 | 34.41 | 4 | 180.8 | 62.9 | 20.6 | 8.6 |
| 1 1 2 | 2.5692 | 34.89 | 4 | 110.4 | 22.7 | 9.7 | 1.9 |
| 0 1 3 | 2.5654 | 34.95 | 4 | 36.9 | 2.5 | 6.6 | 0.8 |
| 0 2 2 | 2.4099 | 37.28 | 4 | 27.0 | 1.2 | 2.9 | 0.1 |
| 1 2 0 | 2.3355 | 38.52 | 4 | 79.7 | 9.5 | 49.3 | 40.0 |
| 1 0 −3 | 2.3244 | 38.71 | 2 | 67.5 | 3.4 | 46.5 | 17.7 |
| 1 0 3 | 2.2873 | 39.36 | 2 | 93.4 | 6.2 | 52.7 | 22.0 |
| 1 2 −1 | 2.2592 | 39.87 | 4 | 71.5 | 7.1 | 6.6 | 0.7 |
| 1 1 −3 | 2.1591 | 41.80 | 4 | 55.9 | 3.9 | 8.8 | 1.1 |
| 1 1 3 | 2.1293 | 42.42 | 4 | 73.2 | 6.5 | 12.6 | 2.2 |
| 1 2 −2 | 2.0595 | 43.93 | 4 | 60.4 | 4.1 | 14.6 | 2.8 |
| 1 2 2 | 2.0421 | 44.32 | 4 | 35.3 | 1.4 | 4.3 | 0.2 |
| 0 2 3 | 2.0402 | 44.37 | 4 | 252.9 | 70.1 | 88.3 | 100.0 |
| 0 1 4 | 2.0112 | 45.04 | 4 | 62.2 | 4.1 | 26.1 | 8.5 |
| 2 0 0 | 1.9523 | 46.48 | 2 | 209.4 | 21.6 | 82.7 | 40.5 |
| 2 0 −1 | 1.9105 | 47.56 | 2 | 90.3 | 3.8 | 11.7 | 0.8 |
| 2 0 1 | 1.8966 | 47.93 | 2 | 62.9 | 1.8 | 15.0 | 1.3 |
| 0 3 1 | 1.8949 | 47.97 | 4 | 32.8 | 1.0 | 18.8 | 3.9 |
| 1 0 −4 | 1.8920 | 48.05 | 2 | 103.4 | 4.9 | 10.9 | 0.7 |
| 2 1 0 | 1.8512 | 49.18 | 4 | 66.9 | 3.9 | 10.6 | 1.2 |
| 1 2 −3 | 1.8172 | 50.16 | 4 | 45.1 | 1.7 | 21.7 | 4.9 |
| 2 1 −1 | 1.8155 | 50.21 | 4 | 77.7 | 5.0 | 25.5 | 6.8 |
| 2 1 1 | 1.8035 | 50.57 | 4 | 47.3 | 1.8 | 11.0 | 1.2 |
| 1 1 −4 | 1.7996 | 50.69 | 4 | 64.9 | 3.4 | 5.6 | 0.3 |
| 1 2 3 | 1.7993 | 50.69 | 4 | 33.8 | 0.9 | 14.9 | 2.3 |
| 2 0 −2 | 1.7880 | 51.04 | 2 | 56.2 | 1.3 | 11.9 | 0.7 |
| 1 1 4 | 1.7765 | 51.39 | 4 | 156.1 | 19.1 | 19.8 | 3.9 |
| 0 3 2 | 1.7696 | 51.61 | 4 | 54.5 | 2.3 | 2.6 | 0.1 |
| 2 0 2 | 1.7654 | 51.74 | 2 | 89.1 | 3.1 | 12.9 | 0.8 |
| 1 3 0 | 1.7395 | 52.57 | 4 | 68.5 | 3.5 | 15.8 | 2.4 |
| 2 1 −2 | 1.7094 | 53.57 | 4 | 64.3 | 2.9 | 10.3 | 1.0 |
| 1 3 −1 | 1.7072 | 53.64 | 4 | 84.0 | 5.0 | 10.2 | 1.0 |
| 1 3 1 | 1.7022 | 53.81 | 4 | 162.7 | 18.7 | 23.8 | 5.2 |
| 2 1 2 | 1.6896 | 54.25 | 4 | 39.7 | 1.1 | 17.4 | 2.8 |
| 0 1 5 | 1.6446 | 55.86 | 4 | 87.1 | 4.9 | 5.8 | 0.3 |
| 2 0 −3 | 1.6247 | 56.60 | 2 | 115.0 | 4.2 | 13.0 | 0.7 |
| 2 2 0 | 1.6220 | 56.71 | 4 | 146.2 | 13.4 | 18.2 | 2.8 |
| 1 3 −2 | 1.6160 | 56.94 | 4 | 147.5 | 13.5 | 16.1 | 2.2 |
| 1 3 2 | 1.6075 | 57.26 | 4 | 89.7 | 4.9 | 5.7 | 0.3 |
| 2 0 3 | 1.5993 | 57.58 | 2 | 161.5 | 7.9 | 19.9 | 1.7 |
| 2 2 −1 | 1.5978 | 57.65 | 4 | 84.7 | 4.3 | 13.6 | 1.5 |
| 2 2 1 | 1.5896 | 57.97 | 4 | 56.5 | 1.9 | 13.5 | 1.5 |
| 1 2 −4 | 1.5869 | 58.08 | 4 | 100.7 | 6.0 | 18.1 | 2.7 |
| 1 0 −5 | 1.5794 | 58.38 | 2 | 83.9 | 2.1 | 22.0 | 2.0 |
| 2 1 −3 | 1.5650 | 58.97 | 4 | 84.4 | 4.1 | 18.1 | 2.6 |
| 1 1 −5 | 1.5245 | 60.70 | 4 | 128.7 | 8.9 | 15.6 | 1.9 |
| 2 2 −2 | 1.5241 | 60.72 | 4 | 49.8 | 1.3 | 8.1 | 0.5 |
| 2 2 2 | 1.5100 | 61.35 | 4 | 84.6 | 3.8 | 15.6 | 1.8 |
| 1 1 5 | 1.5069 | 61.49 | 4 | 92.9 | 4.5 | 8.1 | 0.5 |
| 1 3 −3 | 1.4907 | 62.23 | 4 | 44.8 | 1.0 | 5.5 | 0.2 |
| 1 3 3 | 1.4808 | 62.69 | 4 | 57.2 | 1.6 | 5.2 | 0.2 |
| 0 4 0 | 1.4572 | 63.82 | 2 | 216.9 | 11.3 | 86.9 | 26.9 |
| 2 0 −4 | 1.4554 | 63.91 | 2 | 83.2 | 1.7 | 16.0 | 0.9 |
| 0 3 4 | 1.4393 | 64.71 | 4 | 48.9 | 1.1 | 20.0 | 2.8 |
| 0 0 6 | 1.4285 | 65.26 | 2 | 179.8 | 7.4 | 79.5 | 21.8 |
| 2 2 −3 | 1.4191 | 65.75 | 4 | 142.9 | 9.2 | 74.6 | 38.1 |
| 2 1 −4 | 1.4120 | 66.12 | 4 | 100.1 | 4.5 | 35.3 | 8.5 |
| 2 2 3 | 1.4021 | 66.65 | 4 | 186.5 | 15.3 | 82.0 | 45.1 |
| 2 1 4 | 1.3898 | 67.32 | 4 | 17.8 | 0.1 | 16.6 | 1.8 |
| 1 2 −5 | 1.3886 | 67.38 | 4 | 71.8 | 2.2 | 11.8 | 0.9 |
| 0 1 6 | 1.3874 | 67.45 | 4 | 48.8 | 1.0 | 9.3 | 0.6 |
| 2 3 0 | 1.3771 | 68.02 | 4 | 60.2 | 1.5 | 16.6 | 1.8 |
| 1 4 0 | 1.3652 | 68.70 | 4 | 30.8 | 0.4 | 18.0 | 2.1 |
| 2 3 −1 | 1.3622 | 68.87 | 4 | 68.1 | 1.9 | 29.2 | 5.5 |
| 2 3 1 | 1.3572 | 69.16 | 4 | 38.6 | 0.6 | 14.9 | 1.4 |
| 1 3 −4 | 1.3555 | 69.26 | 4 | 54.5 | 1.2 | 0.8 | 0.0 |
| 1 4 −1 | 1.3495 | 69.61 | 4 | 57.2 | 1.3 | 7.3 | 0.3 |
| 1 0 −6 | 1.3489 | 69.65 | 2 | 42.2 | 0.4 | 22.7 | 1.6 |
| 1 3 4 | 1.3455 | 69.85 | 4 | 132.4 | 7.0 | 14.1 | 1.2 |

## Limits

As a test, six supercells were drawn from the harmonic phonons' own distribution of displacements, with zero-point motion. This is the rms force that the harmonic constants miss in them, as a share of the whole, at the first of 100, 300 and 600 K where it passes 40%. The test's supercell is smaller than the phonons', and has harmonic constants of its own. A large share need not shift an element's mean frequency much.

| T (K) | All atoms of S1250 | O | Sr | Mo | Ba | Pb |
| --- | --- | --- | --- | --- | --- | --- |
| 300 | 22% | 21% | 29% | 21% | 20% | 40% |

Texture, absorption, anomalous scattering and diffuse scattering are left out. The neutron pattern is the nuclei's alone, with no magnetic lines. For Pb in S1250 40% of the rms force isn't harmonic at 300 K, so that element's motion is rough from there. No separate long-range electric term is added to the phonons, so the splitting of longitudinal from transverse optical modes is missing at Γ and rough near it.
